# Isotope shifts of the vibrations: YScAl16Hg2O28, polymorph F2

The nominal charges in YScAl16Hg2O28 are Y +3, Sc +3, Al +3, Hg +1 and O -2.

The state of this polymorph that was run is F2-1.

The modes are from r²SCAN+rVV10, in our DFT code.

Changing an isotope changes the masses and leaves the force constants alone, so the shifts show which atoms each line belongs to. The dynamical matrix was built again from the force constants that were calculated for the vibrations at Γ, with each of the elements below in turn given another mass, and modes were paired by the overlap of their eigenvectors. A star marks a pair whose squared overlap is under 0.7, where the new mass mixes neighbouring modes and the shift means little. The masses are physical constants.

| Element | Usual mass (amu) | Substituted mass (amu) |
| --- | --- | --- |
| O | 15.999 | 17.999 |

| cm⁻¹ | Symmetry | O's share (%), and shift with ¹⁸O (cm⁻¹) |
| --- | --- | --- |
| 27.8 | A | 7, -0.12 |
| 49.0 | A | 3, -0.09 |
| 59.9 | A | 8, -0.30 |
| 62.9 | A | 10, -0.39 |
| 83.0 | A | 18, -0.90 |
| 97.0 | A | 20, -1.21 |
| 120.4 | A | 15, -1.12 |
| 126.9 | A | 28, -2.20 |
| 139.0 | A | 33, -2.80 |
| 151.5 | A | 44, -4.10 |
| 161.6 | A | 23, -2.53 |
| 170.8 | A | 43, -5.05 |
| 175.0 | A | 45, -3.97 |
| 181.1 | A | 34, -3.75 |
| 197.6 | A | 52, -6.33 |
| 200.2 | A | 40, -4.97 |
| 212.6 | A | 44, -5.60 |
| 219.3 | A | 39, -5.26 |
| 226.7 | A | 36, -4.92 |
| 232.3 | A | 48, -7.08 |
| 237.3 | A | 52, -7.50 |
| 240.6 | A | 60, -8.38 |
| 245.4 | A | 40, -5.95 |
| 251.5 | A | 52, -8.25 |
| 255.7 | A | 53, -7.69 |
| 263.4 | A | 51, -8.18 |
| 268.8 | A | 48, -8.08 |
| 273.4 | A | 55, -9.53 |
| 274.5 | A | 47, -7.86 |
| 278.3 | A | 48, -7.61 |
| 282.8 | A | 48, -8.16* |
| 283.4 | A | 52, -9.26 |
| 287.0 | A | 56, -9.86 |
| 289.7 | A | 45, -7.48 |
| 298.2 | A | 57, -10.30 |
| 301.8 | A | 56, -10.22 |
| 307.6 | A | 54, -9.22 |
| 316.7 | A | 52, -10.29 |
| 318.2 | A | 50, -9.31 |
| 320.9 | A | 43, -8.88 |
| 326.5 | A | 60, -12.37* |
| 328.2 | A | 56, -10.12* |
| 330.0 | A | 52, -10.05 |
| 339.3 | A | 62, -12.29 |
| 341.4 | A | 62, -12.97 |
| 343.5 | A | 57, -10.89 |
| 351.8 | A | 48, -9.52 |
| 353.5 | A | 67, -13.83 |
| 357.9 | A | 54, -11.19 |
| 365.8 | A | 49, -12.38* |
| 369.6 | A | 55, -11.34* |
| 373.3 | A | 58, -12.12* |
| 383.8 | A | 62, -15.21* |
| 384.3 | A | 51, -12.71* |
| 385.7 | A | 63, -11.73* |
| 392.8 | A | 52, -13.33 |
| 397.1 | A | 61, -13.27 |
| 402.4 | A | 48, -12.16* |
| 407.5 | A | 57, -14.95* |
| 410.3 | A | 68, -14.19* |
| 414.7 | A | 57, -14.99 |
| 417.8 | A | 56, -13.54 |
| 422.4 | A | 65, -14.86 |
| 429.5 | A | 57, -13.93* |
| 432.7 | A | 67, -17.83* |
| 433.5 | A | 65, -14.96* |
| 444.2 | A | 66, -18.39 |
| 447.4 | A | 65, -16.37 |
| 450.7 | A | 60, -17.47 |
| 452.5 | A | 66, -16.90* |
| 452.9 | A | 60, -16.12* |
| 458.8 | A | 64, -16.42 |
| 465.5 | A | 71, -18.08 |
| 467.1 | A | 66, -18.02 |
| 471.7 | A | 52, -15.02 |
| 475.5 | A | 55, -14.89 |
| 484.4 | A | 57, -17.72* |
| 487.4 | A | 59, -16.27* |
| 492.8 | A | 55, -14.53* |
| 496.3 | A | 68, -19.79* |
| 499.1 | A | 54, -16.75* |
| 502.8 | A | 57, -15.58 |
| 509.6 | A | 59, -17.66 |
| 519.3 | A | 61, -19.06 |
| 521.9 | A | 78, -22.45 |
| 525.7 | A | 54, -19.22* |
| 529.8 | A | 70, -18.82* |
| 535.0 | A | 71, -21.92 |
| 537.1 | A | 63, -19.52 |
| 539.2 | A | 60, -17.89 |
| 549.0 | A | 62, -18.72 |
| 549.9 | A | 71, -22.33 |
| 554.0 | A | 69, -21.39 |
| 568.8 | A | 71, -24.48 |
| 569.6 | A | 60, -20.83* |
| 573.5 | A | 58, -19.81* |
| 576.7 | A | 71, -22.10* |
| 581.0 | A | 74, -22.80* |
| 590.8 | A | 65, -21.19* |
| 593.8 | A | 72, -27.00* |
| 598.6 | A | 67, -22.62 |
| 605.9 | A | 72, -24.98 |
| 610.3 | A | 57, -19.87 |
| 610.9 | A | 72, -23.92 |
| 619.9 | A | 76, -25.57 |
| 633.5 | A | 71, -26.38 |
| 635.0 | A | 74, -25.96 |
| 645.7 | A | 66, -23.48 |
| 652.9 | A | 71, -27.66 |
| 659.0 | A | 71, -26.40* |
| 663.3 | A | 83, -32.02 |
| 665.7 | A | 73, -26.73* |
| 670.5 | A | 77, -27.24* |
| 678.1 | A | 67, -25.53 |
| 688.1 | A | 75, -28.72 |
| 695.1 | A | 76, -30.44* |
| 700.3 | A | 83, -31.16* |
| 703.3 | A | 75, -29.52 |
| 713.3 | A | 71, -28.19 |
| 716.2 | A | 60, -25.48* |
| 725.0 | A | 73, -29.75* |
| 729.5 | A | 78, -30.68* |
| 734.7 | A | 76, -30.27* |
| 735.3 | A | 81, -33.51* |
| 745.8 | A | 80, -34.04 |
| 750.2 | A | 75, -32.58* |
| 753.3 | A | 72, -29.76 |
| 763.8 | A | 82, -35.71 |
| 769.7 | A | 70, -29.36* |
| 773.2 | A | 81, -34.38* |
| 783.4 | A | 76, -31.96 |
| 791.8 | A | 74, -33.25 |
| 797.2 | A | 71, -33.11* |
| 803.3 | A | 80, -33.16* |
| 822.8 | A | 77, -35.23 |
| 829.9 | A | 76, -34.68 |
| 839.8 | A | 77, -35.93 |
| 847.4 | A | 74, -34.99 |
| 857.8 | A | 72, -34.36 |
| 870.9 | A | 67, -32.58 |
| 922.3 | A | 70, -36.28 |

For a small change of mass, or a mode that the element dominates, and unless the mode mixes with a near one of its own symmetry, a shift is close to ω[√(1 − s(1 − m/m′)) − 1], where m and m′ are the two masses and s is the element's share of the kinetic energy. That is exact for a diatomic molecule, and for any mode to first order in the change of mass. For the mode at 922 cm⁻¹ (A) with ¹⁸O that is 922.3 × [√(1 − 0.705 × 0.1111) − 1] = -36.85 cm⁻¹, against -36.28 from the whole matrix. The shifts are harmonic, and leave out the change of volume and the disorder of a mixture of isotopes.

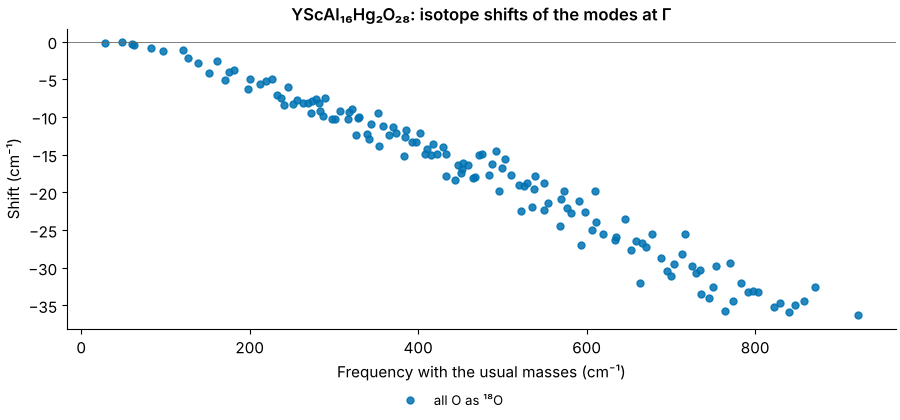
How far each real mode at Γ of polymorph F2 of YScAl16Hg2O28 moves when all atoms of one element are given another isotope's mass.
